# The orderings of Sr6Eu3Mn2CoCl24 on framework F1

The nominal charges in Sr6Eu3Mn2CoCl24 are Sr +2, Eu +2, Mn +2, Co +2 and Cl -1. This lists ways in which its elements can be arranged on one framework, each relaxed, atoms and cell together. These energies come from a learned interatomic potential, not from DFT, and are for static structures at zero pressure.

Framework F1 was taken from state S1. In its cell of 36 atoms, Mn, Co, Sr and Eu share sites, which gives 55440 arrangements. With the shared sites taken as alike it has space group C2, and 2 symmetry operations map the cell on itself. 3361 distinct ones were relaxed. A lattice cluster expansion proposed most of them, by importance sampling, but every energy is the potential's own. In 40 the atoms left the framework as they relaxed.

The mean cell, in Å and degrees: a 6.874, b 8.515, c 18.435, α 82.2, β 79.2, γ 66.4
Its other atoms, in fractional coordinates:
Cl 0.279 0.966 0.008
Cl 0.408 0.874 0.824
Cl 0.259 0.794 0.240
Cl 0.444 0.548 0.093
Cl 0.572 0.629 0.674
Cl 0.741 0.544 0.492
Cl 0.557 0.453 0.907
Cl 0.760 0.210 0.752
Cl 0.967 0.288 0.345
Cl 0.052 0.212 0.161
Cl 0.897 0.124 0.570
Cl 0.089 0.870 0.425
Cl 0.277 0.456 0.508
Cl 0.434 0.378 0.325
Cl 0.218 0.294 0.744
Cl 0.425 0.046 0.592
Cl 0.589 0.123 0.175
Cl 0.749 0.040 0.991
Cl 0.552 0.964 0.408
Cl 0.792 0.703 0.261
Cl 0.936 0.801 0.840
Cl 0.042 0.707 0.657
Cl 0.914 0.625 0.076
Cl 0.079 0.387 0.925
The shared sites:
1 0.021 0.612 0.377
2 0.676 0.469 0.206
3 0.337 0.041 0.292
4 0.006 0.881 0.127
5 0.339 0.292 0.041
6 0.318 0.543 0.792
7 0.657 0.957 0.707
8 0.994 0.133 0.870
9 0.672 0.709 0.959
10 0.663 0.208 0.456
11 0.985 0.380 0.622
12 0.321 0.796 0.541

Each line gives the elements on the shared sites in that order, the space group before relaxing if it isn't P1, the number of arrangements that symmetry makes the same as this one, the relaxed volume in Å³/atom, and the energy in meV per atom above the lowest state of Sr6Eu3Mn2CoCl24 that the search found. These are the 100 lowest of the 3361, in no order.

Eu Co Mn Mn Sr Sr Sr Eu Eu Sr Sr Sr, ×2, 26.28, +0.8
Sr Eu Sr Sr Sr Co Mn Mn Sr Sr Eu Eu, ×2, 26.27, +0.9
Sr Sr Sr Sr Sr Mn Eu Co Mn Eu Eu Sr, ×2, 26.28, +0.4
Sr Mn Sr Co Mn Sr Sr Eu Eu Eu Sr Sr, ×2, 26.27, +0.8
Sr Eu Sr Mn Co Eu Eu Sr Mn Sr Sr Sr, ×2, 26.27, +0.8
Sr Sr Sr Eu Eu Mn Sr Co Mn Eu Sr Sr, ×2, 26.28, +1.0
Sr Mn Sr Co Mn Sr Sr Eu Eu Sr Eu Sr, ×2, 26.26, +0.7
Sr Mn Eu Co Mn Sr Eu Sr Eu Sr Sr Sr, ×2, 26.27, +0.9
Mn Mn Co Eu Eu Sr Sr Eu Sr Sr Sr Sr, ×2, 26.27, +0.4
Sr Sr Eu Sr Sr Mn Co Sr Sr Eu Mn Eu, ×2, 26.27, +0.4
Sr Mn Eu Co Mn Sr Sr Sr Sr Eu Sr Eu, ×2, 26.26, +0.7
Sr Sr Sr Eu Sr Co Mn Mn Eu Sr Eu Sr, ×2, 26.27, +0.6
Mn Mn Co Sr Sr Sr Eu Sr Sr Eu Eu Sr, ×2, 26.27, +0.7
Mn Mn Co Sr Sr Eu Sr Sr Sr Eu Sr Eu, ×2, 26.27, +0.8
Sr Sr Sr Sr Sr Eu Sr Eu Eu Mn Mn Co, ×2, 26.27, +0.8
Eu Sr Sr Sr Sr Co Mn Mn Sr Eu Eu Sr, ×2, 26.27, +0.7
Sr Sr Eu Sr Eu Co Mn Mn Eu Sr Sr Sr, ×2, 26.26, +0.7
Mn Mn Co Eu Eu Sr Sr Sr Sr Sr Eu Sr, ×2, 26.28, +0.9
Eu Mn Eu Co Mn Sr Eu Sr Sr Sr Sr Sr, ×2, 26.27, +0.9
Sr Sr Sr Sr Sr Eu Mn Sr Eu Eu Co Mn, ×2, 26.28, +0.6
Sr Eu Eu Eu Sr Sr Sr Sr Sr Mn Mn Co, ×2, 26.28, +0.8
Sr Sr Eu Sr Eu Mn Eu Co Mn Sr Sr Sr, ×2, 26.28, +0.9
Sr Sr Sr Sr Sr Mn Co Sr Eu Eu Mn Eu, ×2, 26.27, +0.6
Sr Sr Sr Eu Mn Eu Sr Mn Co Sr Sr Eu, ×2, 26.28, +0.9
Eu Sr Sr Eu Sr Sr Eu Sr Sr Mn Mn Co, ×2, 26.28, +0.9
Eu Mn Eu Co Mn Sr Sr Sr Eu Sr Sr Sr, ×2, 26.26, +0.1
Eu Eu Sr Eu Sr Sr Sr Sr Sr Mn Mn Co, ×2, 26.28, +0.7
Sr Sr Sr Sr Sr Sr Eu Eu Eu Mn Mn Co, ×2, 26.27, +0.7
Sr Sr Sr Sr Mn Eu Sr Mn Co Sr Eu Eu, ×2, 26.27, +0.7
Eu Co Mn Mn Eu Sr Sr Sr Sr Sr Eu Sr, ×2, 26.28, +0.9
Sr Sr Sr Sr Sr Eu Eu Eu Sr Mn Mn Co, ×2, 26.27, 0.0
Co Eu Mn Sr Sr Sr Sr Eu Sr Mn Sr Eu, ×2, 26.27, +1.0
Mn Mn Co Sr Sr Sr Eu Sr Sr Sr Eu Eu, ×2, 26.27, +0.8
Sr Mn Sr Co Mn Eu Eu Sr Eu Sr Sr Sr, ×2, 26.27, +0.7
Eu Mn Eu Co Mn Eu Sr Sr Sr Sr Sr Sr, ×2, 26.27, +0.8
Sr Mn Eu Co Mn Sr Sr Eu Sr Eu Sr Sr, ×2, 26.27, +1.0
Eu Sr Sr Sr Sr Co Mn Mn Sr Sr Eu Eu, ×2, 26.27, +0.4
Mn Mn Co Eu Eu Sr Sr Sr Sr Sr Sr Eu, ×2, 26.27, +0.6
Eu Sr Sr Sr Sr Mn Co Eu Sr Sr Mn Eu, ×2, 26.27, +0.6
Eu Mn Sr Co Mn Sr Sr Sr Sr Eu Sr Eu, ×2, 26.26, +0.8
Sr Sr Sr Sr Sr Co Mn Mn Eu Eu Sr Eu, ×2, 26.27, +0.8
Eu Sr Eu Eu Sr Sr Sr Sr Sr Mn Mn Co, ×2, 26.27, +0.4
Eu Sr Sr Sr Sr Sr Eu Eu Sr Mn Mn Co, ×2, 26.27, +0.6
Sr Sr Sr Sr Sr Mn Eu Co Mn Eu Sr Eu, ×2, 26.27, +0.7
Sr Co Mn Mn Eu Sr Sr Sr Eu Eu Sr Sr, ×2, 26.27, +0.5
Sr Co Mn Mn Eu Sr Sr Sr Eu Sr Eu Sr, ×2, 26.28, +0.9
Eu Co Mn Mn Eu Sr Sr Eu Sr Sr Sr Sr, ×2, 26.28, +0.6
Sr Sr Sr Eu Eu Mn Sr Co Mn Sr Sr Eu, ×2, 26.28, +0.8
Sr Mn Sr Co Mn Sr Sr Eu Eu Sr Sr Eu, ×2, 26.27, +1.0
Sr Sr Sr Sr Sr Co Mn Mn Eu Sr Eu Eu, ×2, 26.26, +0.1
Sr Sr Sr Eu Sr Eu Eu Sr Sr Mn Mn Co, ×2, 26.27, +0.9
Sr Mn Eu Co Mn Eu Sr Sr Eu Sr Sr Sr, ×2, 26.27, +0.6
Eu Sr Sr Sr Sr Sr Mn Eu Sr Eu Co Mn, ×2, 26.28, +0.5
Sr Sr Eu Sr Sr Eu Eu Sr Sr Mn Mn Co, ×2, 26.27, +0.5
Mn Mn Co Eu Sr Sr Sr Sr Sr Sr Eu Eu, ×2, 26.27, +0.8
Eu Mn Eu Co Mn Sr Sr Sr Sr Sr Sr Eu, ×2, 26.27, +0.4
Eu Mn Sr Co Mn Sr Sr Eu Eu Sr Sr Sr, ×2, 26.26, +0.5
Mn Mn Co Eu Sr Sr Sr Sr Sr Eu Sr Eu, ×2, 26.27, +0.1
Mn Mn Co Sr Sr Sr Sr Sr Sr Eu Eu Eu, ×2, 26.26, 0.0
Sr Co Mn Mn Eu Sr Eu Sr Eu Sr Sr Sr, ×2, 26.27, +0.7
Sr Sr Sr Sr Eu Eu Eu Sr Sr Mn Mn Co, ×2, 26.27, +0.7
Co Eu Mn Sr Eu Sr Sr Sr Sr Mn Sr Eu, ×2, 26.27, +0.6
Sr Sr Sr Sr Eu Mn Eu Co Mn Sr Sr Eu, ×2, 26.28, +0.6
Sr Sr Sr Sr Eu Co Mn Mn Eu Sr Sr Eu, ×2, 26.27, +0.5
Eu Mn Sr Co Mn Sr Sr Sr Eu Eu Sr Sr, ×2, 26.26, +0.8
Sr Mn Sr Co Mn Eu Sr Eu Eu Sr Sr Sr, ×2, 26.27, 0.0
Sr Mn Eu Co Mn Sr Sr Sr Eu Sr Sr Eu, ×2, 26.27, +0.9
Eu Eu Eu Sr Sr Sr Sr Sr Sr Mn Mn Co, ×2, 26.27, 0.0
Sr Eu Sr Eu Eu Co Mn Mn Sr Sr Sr Sr, ×2, 26.27, +0.8
Sr Sr Sr Sr Sr Mn Sr Co Mn Eu Eu Eu, ×2, 26.28, +0.8
Eu Co Mn Mn Sr Sr Sr Eu Sr Eu Sr Sr, ×2, 26.28, +0.8
Eu Sr Eu Sr Sr Sr Eu Sr Sr Mn Mn Co, ×2, 26.27, +0.1
Sr Mn Sr Co Mn Sr Eu Eu Eu Sr Sr Sr, ×2, 26.26, +0.4
Sr Mn Eu Co Mn Sr Sr Sr Eu Sr Eu Sr, ×2, 26.27, +1.0
Sr Sr Sr Sr Sr Co Mn Mn Sr Eu Eu Eu, ×2, 26.26, 0.0
Sr Eu Sr Sr Sr Mn Eu Co Mn Sr Eu Sr, ×2, 26.28, +0.8
Sr Sr Sr Eu Eu Mn Eu Co Mn Sr Sr Sr, ×2, 26.27, +0.1
Eu Mn Eu Co Mn Sr Sr Eu Sr Sr Sr Sr, ×2, 26.27, +0.5
Eu Sr Eu Sr Sr Sr Sr Sr Eu Mn Mn Co, ×2, 26.28, +0.9
Sr Eu Sr Sr Sr Co Mn Mn Eu Sr Eu Sr, ×2, 26.27, +0.9
Co Eu Mn Sr Sr Eu Sr Sr Sr Mn Sr Eu, ×2, 26.27, +0.9
Sr Eu Sr Eu Eu Mn Sr Co Mn Sr Sr Sr, ×2, 26.27, 0.0
Sr Sr Sr Sr Sr Eu Eu Sr Eu Mn Mn Co, ×2, 26.27, +0.4
Sr Sr Sr Eu Sr Mn Co Eu Sr Sr Mn Eu, ×2, 26.27, +0.9
Eu Sr Eu Sr Sr Eu Sr Sr Sr Mn Mn Co, ×2, 26.28, +0.5
Sr Mn Eu Co Mn Sr Sr Sr Eu Eu Sr Sr, ×2, 26.26, +0.6
Mn Mn Co Eu Sr Sr Sr Eu Sr Eu Sr Sr, ×2, 26.28, +0.9
Sr Sr Eu Eu Mn Eu Sr Mn Co Sr Sr Sr, ×2, 26.27, +0.6
Sr Sr Sr Sr Eu Co Mn Mn Eu Eu Sr Sr, ×2, 26.27, +0.8
Sr Mn Sr Co Mn Eu Eu Eu Sr Sr Sr Sr, ×2, 26.26, +0.8
Sr Eu Eu Sr Sr Sr Eu Sr Sr Mn Mn Co, ×2, 26.28, +0.8
Eu Mn Eu Co Mn Sr Sr Sr Sr Sr Eu Sr, ×2, 26.27, +0.7
Sr Mn Eu Co Mn Sr Sr Eu Eu Sr Sr Sr, ×2, 26.27, +0.1
Eu Sr Sr Sr Sr Sr Eu Sr Eu Mn Mn Co, ×2, 26.28, +0.9
Sr Eu Eu Eu Sr Mn Sr Co Mn Sr Sr Sr, ×2, 26.27, +0.8
Eu Co Mn Mn Eu Sr Sr Sr Eu Sr Sr Sr, ×2, 26.27, +0.1
Eu Sr Sr Sr Sr Eu Eu Sr Sr Mn Mn Co, ×2, 26.27, +0.1
Sr Mn Eu Co Mn Eu Sr Eu Sr Sr Sr Sr, ×2, 26.27, +0.8
Eu Mn Eu Co Mn Sr Sr Sr Sr Eu Sr Sr, ×2, 26.26, 0.0
Mn Mn Co Eu Sr Sr Sr Sr Sr Eu Eu Sr, ×2, 26.28, +0.6

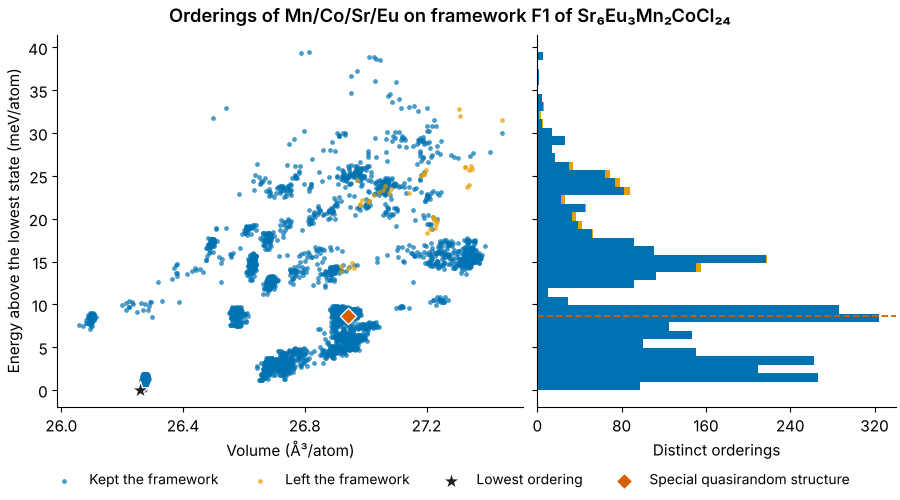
A sample of 3,361 orderings of Mn/Co/Sr/Eu in the 36-atom cell of framework F1, weighted towards low energies, lies from 0.0 to +39.5 meV/atom once relaxed. The special quasirandom structure lies at +8.7. In 40 the atoms left the framework.
